# Inelastic neutron scattering: Sr5Ge2Cl2, polymorph S1

The nominal charges in Sr5Ge2Cl2 are Sr +2, Ge -4 and Cl -1.

The phonons here are calculated in the learned interatomic potential that was used for the structure search.

A neutron that creates a phonon loses that phonon's energy, so the scattering at each momentum transfer Q maps the spectrum. For one mode of angular frequency ω and eigenvector e, the strength is |Σ b·exp(−Q·U·Q/2)·(Q·e)/√m|²·(n + 1)·ħ/(2ω). Σ runs over the primitive cell's N atoms, b is the natural element's coherent scattering length in pymatgen's table, U the atom's mean square displacement, m its mass and n the mode's occupation. The dynamical matrix is taken at Q with the atoms' positions in its phases, so e already holds the phase factor through which the atoms interfere. S(Q, E) is the sum of the strengths in an energy bin, averaged over the directions of Q, and divided by N and by the bin's width. Modes under 0.1 THz are left out.

## Polymorph S1

The phonons are the learned potential's, from a supercell of 1440 atoms. In each of 40 shells of Q, 0.25 1/Å thick, 100 vectors were drawn at random. The table gives S(Q, E) in thousandths of fm² per meV and atom, averaged over ranges of Q in 1/Å. Empty rows are skipped. Below the optical modes the scattering comes from few of the vectors, and is the least sure. Warming fills the low modes, but its thermal factor also weakens every one-phonon line, so the warm spectrum can lie under the cold one at high energies.

| Energy (meV) | 20 K, Q 0 to 2 | 20 K, Q 2 to 4 | 20 K, Q 4 to 6 | 20 K, Q 6 to 8 | 20 K, Q 8 to 10 | 300 K, Q 2 to 10 |
| --- | --- | --- | --- | --- | --- | --- |
| 0.0 to 0.6 | 0.0 | 6.7 | 15.2 | 2.2 | 0.0 | 58.5 |
| 0.6 to 1.3 | 1.5 | 25.0 | 58.7 | 123.8 | 107.6 | 507.7 |
| 1.3 to 1.9 | 1.2 | 26.2 | 55.6 | 76.0 | 163.7 | 402.2 |
| 1.9 to 2.6 | 1.7 | 22.6 | 84.7 | 96.8 | 173.4 | 400.7 |
| 2.6 to 3.2 | 6.1 | 62.1 | 157.2 | 297.1 | 480.4 | 819.6 |
| 3.2 to 3.9 | 7.5 | 100.3 | 254.9 | 465.3 | 704.2 | 1149.0 |
| 3.9 to 4.5 | 4.5 | 62.0 | 173.1 | 279.5 | 396.2 | 641.5 |
| 4.5 to 5.2 | 2.4 | 36.1 | 90.6 | 176.7 | 275.3 | 377.6 |
| 5.2 to 5.8 | 3.5 | 43.5 | 123.3 | 189.6 | 288.0 | 387.2 |
| 5.8 to 6.4 | 6.3 | 75.1 | 194.6 | 362.4 | 545.3 | 632.3 |
| 6.4 to 7.1 | 7.1 | 75.6 | 193.6 | 364.2 | 513.7 | 580.0 |
| 7.1 to 7.7 | 7.3 | 74.1 | 191.0 | 367.2 | 547.3 | 552.9 |
| 7.7 to 8.4 | 5.9 | 54.9 | 150.6 | 270.3 | 401.3 | 394.5 |
| 8.4 to 9.0 | 10.6 | 88.9 | 239.2 | 428.5 | 629.2 | 582.9 |
| 9.0 to 9.7 | 11.0 | 92.7 | 250.6 | 425.5 | 654.1 | 576.4 |
| 9.7 to 10.3 | 11.2 | 97.8 | 240.0 | 409.3 | 678.7 | 542.2 |
| 10.3 to 11.0 | 14.7 | 116.3 | 293.6 | 524.3 | 835.9 | 633.8 |
| 11.0 to 11.6 | 14.8 | 115.9 | 308.4 | 535.2 | 737.2 | 576.5 |
| 11.6 to 12.2 | 14.9 | 114.9 | 273.3 | 527.7 | 810.6 | 559.4 |
| 12.2 to 12.9 | 10.0 | 74.2 | 200.6 | 349.9 | 538.1 | 374.0 |
| 12.9 to 13.5 | 13.6 | 99.2 | 259.3 | 462.7 | 698.3 | 454.3 |
| 13.5 to 14.2 | 13.9 | 96.4 | 268.0 | 453.4 | 682.8 | 447.0 |
| 14.2 to 14.8 | 11.0 | 77.1 | 192.9 | 357.7 | 509.5 | 333.0 |
| 14.8 to 15.5 | 13.0 | 88.1 | 238.2 | 422.1 | 603.1 | 377.0 |
| 15.5 to 16.1 | 9.8 | 65.6 | 179.4 | 297.1 | 458.7 | 278.3 |
| 16.1 to 16.8 | 9.5 | 58.8 | 164.1 | 307.6 | 454.7 | 275.4 |
| 16.8 to 17.4 | 14.1 | 81.9 | 211.1 | 391.2 | 583.3 | 347.4 |
| 17.4 to 18.0 | 7.6 | 48.3 | 129.0 | 225.4 | 368.5 | 207.6 |
| 18.0 to 18.7 | 13.8 | 84.4 | 215.3 | 396.1 | 552.1 | 331.0 |
| 18.7 to 19.3 | 15.7 | 96.0 | 246.9 | 463.1 | 690.6 | 386.8 |
| 19.3 to 20.0 | 14.4 | 92.6 | 236.6 | 396.9 | 636.9 | 346.4 |
| 20.0 to 20.6 | 11.1 | 71.7 | 164.0 | 304.0 | 459.3 | 246.4 |
| 20.6 to 21.3 | 9.4 | 51.6 | 124.7 | 235.8 | 338.1 | 180.4 |
| 21.3 to 21.9 | 6.3 | 33.5 | 87.1 | 150.4 | 248.0 | 121.8 |
| 21.9 to 22.6 | 4.8 | 27.8 | 63.3 | 135.0 | 169.5 | 91.2 |
| 22.6 to 23.2 | 5.4 | 30.7 | 84.7 | 161.2 | 221.8 | 113.3 |
| 23.2 to 23.8 | 9.0 | 44.4 | 103.2 | 191.1 | 265.3 | 136.1 |
| 23.8 to 24.5 | 9.3 | 50.9 | 131.1 | 236.4 | 310.6 | 161.3 |
| 24.5 to 25.1 | 0.2 | 1.3 | 2.7 | 4.6 | 5.8 | 3.3 |

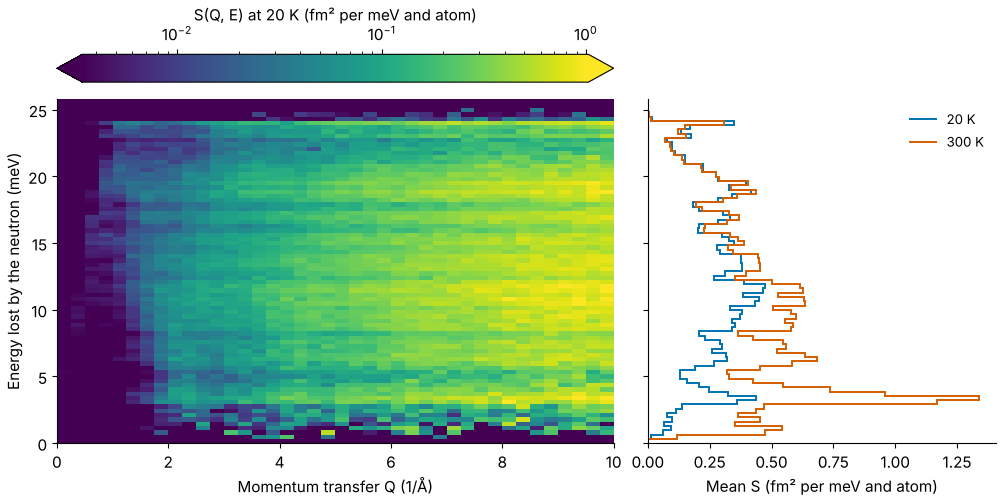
The coherent one-phonon scattering by a powder of S1 at 20 K (left, on a logarithmic scale), and its mean over Q from 2 to 10 1/Å at two temperatures (right). The speckle comes from sampling 100 vectors in each shell of Q.

These are the peaks of the mean spectrum at 20 K. A peak is a bin, 0.32 meV wide, that stands over three combined standard errors above the dip between it and any higher one. The search starts after the first bin that lies wholly above 0.1 THz, and at most the ten highest are listed.

| Energy (meV) | THz | S (fm² per meV and atom) | Standard error of S over ten batches of directions |
| --- | --- | --- | --- |
| 3.4 | 0.82 | 0.4382 | ±0.0164 |
| 9.8 | 2.38 | 0.3795 | ±0.0094 |
| 10.8 | 2.61 | 0.4499 | ±0.0100 |
| 11.8 | 2.84 | 0.4726 | ±0.0109 |
| 13.4 | 3.23 | 0.3811 | ±0.0104 |
| 15.0 | 3.62 | 0.3476 | ±0.0051 |
| 16.9 | 4.09 | 0.3309 | ±0.0065 |
| 18.8 | 4.56 | 0.4185 | ±0.0109 |
| 19.5 | 4.71 | 0.3970 | ±0.0121 |
| 24.0 | 5.80 | 0.3487 | ±0.0112 |

## Limits

As a test, six supercells were drawn from the harmonic phonons' own distribution of displacements, with zero-point motion. This is the rms force that the harmonic constants miss in them, as a share of the whole, at the first of 100, 300 and 600 K where it passes 40%. The test's supercell is smaller than the phonons', and has harmonic constants of its own. A large share need not shift an element's mean frequency much.

| T (K) | All atoms of S1 | Cl | Ge | Sr |
| --- | --- | --- | --- | --- |
| 600 | 41% | 50% | 37% | 39% |

The bars cover the sampling alone. Incoherent scattering, absorption, scattering by several phonons and the modes' widths are left out, as is which Q and E an instrument can reach. In S1 41% of the rms force at 600 K isn't harmonic, so its values at that temperature and above are rough. No separate long-range electric term is added to the phonons, so the splitting of longitudinal from transverse optical modes is missing at Γ and rough near it.
